# Phonon polaritons: Cr2Se2O7, polymorph S1

The nominal charges in Cr2Se2O7 are Cr +3, Se +4 and O -2.

The modes are from r²SCAN+rVV10 with a Hubbard U of 3.59 eV on Cr, and the response to a field from HSE06, in our DFT code. The log of the vibrations tells of the spins and the U.

Light and a polar vibration of the same frequency mix into a phonon polariton. Its wave vector is k = 2πν√ε(ν), where ε(ν) is ε∞ plus each mode's S/(ν₀² − ν²). The strengths S follow from the Born charges and the modes, and are printed in the log of the infrared spectrum.

With ε∞ of 3.805, 3.916 and 4.068 along x, y and z, and without damping, these give the following. A dash marks a negative permittivity, at which no wave travels. Only the diagonal is used, which is approximate in a crystal of this low symmetry.

| cm⁻¹ | ε xx | ε yy | ε zz | k/2π along x, y, z's fields (cm⁻¹) |
| --- | --- | --- | --- | --- |
| 15.4 | 6.85 | 7.41 | 8.25 | 40 42 44 |
| 30.4 | 6.87 | 7.43 | 8.27 | 80 83 87 |
| 45.4 | 6.89 | 7.46 | 8.32 | 119 124 131 |
| 60.4 | 6.92 | 7.50 | 8.38 | 159 165 175 |
| 75.4 | 6.96 | 7.57 | 8.48 | 199 207 220 |
| 90.4 | 7.02 | 7.66 | 8.62 | 240 250 265 |
| 105.4 | 7.10 | 7.78 | 8.84 | 281 294 313 |
| 120.4 | 7.26 | 7.98 | 9.26 | 324 340 366 |
| 135.4 | 6.58 | 8.22 | 11.30 | 347 388 455 |
| 150.4 | 7.19 | 9.13 | 8.78 | 403 454 446 |
| 165.4 | 7.16 | -126.34 | -91.75 | 443 – – |
| 180.4 | 7.81 | 6.70 | 8.64 | 504 467 530 |
| 195.4 | 7.69 | 6.53 | 7.96 | 542 499 551 |
| 210.4 | 8.07 | 7.98 | 10.15 | 598 594 670 |
| 225.4 | 8.23 | 8.23 | 6.36 | 647 647 568 |
| 240.4 | 9.08 | 7.34 | 7.77 | 725 651 670 |
| 255.4 | 10.83 | 8.15 | 9.67 | 840 729 794 |
| 270.4 | -414.54 | -18.32 | -238.57 | – – – |
| 285.4 | 8.30 | 11.64 | 11.36 | 822 974 962 |
| 300.4 | 16.82 | 9.26 | 16.25 | 1232 914 1211 |
| 315.4 | 12.75 | 15.10 | 6.57 | 1126 1226 809 |
| 330.4 | 5.67 | 9.43 | 8.18 | 787 1014 945 |
| 345.4 | 9.02 | 15.03 | 9.47 | 1037 1339 1063 |
| 360.4 | 14.85 | 12.94 | 11.98 | 1389 1296 1248 |
| 375.4 | -3.74 | 0.21 | 0.21 | – 172 172 |
| 390.4 | 5.06 | 11.99 | 10.65 | 878 1352 1274 |
| 405.4 | 5.89 | 13.87 | 12.55 | 984 1510 1436 |
| 420.4 | 7.26 | -10.08 | 1.01 | 1132 – 422 |
| 435.4 | 8.70 | 3.89 | 9.20 | 1284 858 1321 |
| 450.4 | 11.28 | 51.26 | 65.47 | 1513 3225 3644 |
| 465.4 | 24.92 | 3.06 | 6.27 | 2323 815 1165 |
| 480.4 | -1.52 | 5.51 | 9.03 | – 1128 1444 |
| 495.4 | 5.37 | 7.51 | 11.27 | 1148 1358 1663 |
| 510.4 | 8.56 | 11.58 | 14.94 | 1494 1737 1973 |
| 525.4 | 19.29 | -0.87 | 54.68 | 2308 – 3885 |
| 540.4 | 21.73 | 4.78 | 13.00 | 2519 1181 1949 |
| 555.4 | -124.55 | -1.05 | 0.23 | – – 266 |
| 570.4 | -9.08 | 7.81 | 22.94 | – 1594 2732 |
| 585.4 | -1.38 | 14.18 | 57.83 | – 2204 4452 |
| 600.4 | -0.08 | 3.98 | 6.40 | – 1198 1518 |
| 615.4 | 2.41 | 10.18 | -63.24 | 955 1964 – |
| 630.4 | 4.97 | 20.08 | -18.25 | 1406 2825 – |
| 645.4 | -65.62 | -446.06 | -57.30 | – – – |
| 660.4 | 2.52 | -9.36 | -8.46 | 1049 – – |
| 675.4 | 5.53 | -0.37 | -5.26 | 1589 – – |
| 690.4 | 10.25 | 5.59 | -3.27 | 2210 1632 – |
| 705.4 | 67.44 | 49.70 | -0.28 | 5793 4973 – |
| 720.4 | -8.65 | -5.82 | -1.48 | – – – |
| 735.4 | -1.82 | 0.99 | -0.29 | – 733 – |
| 750.4 | 1.12 | 8.46 | 1.31 | 792 2182 858 |
| 765.4 | 4.19 | -29.09 | -3.50 | 1566 – – |
| 780.4 | -4.77 | -6.53 | -1.59 | – – – |
| 795.4 | -0.25 | -2.75 | -0.03 | – – – |
| 810.4 | 1.13 | -1.18 | 0.65 | 863 – 655 |
| 825.4 | 2.36 | -0.14 | 1.30 | 1267 – 940 |
| 840.4 | 5.52 | 0.99 | 3.15 | 1975 836 1491 |
| 855.4 | -94.92 | -39.47 | -4.90 | – – – |
| 870.4 | -1.10 | -0.13 | 0.80 | – – 778 |
| 885.4 | 0.34 | 0.60 | 1.22 | 514 686 977 |
| 900.4 | 0.94 | 0.98 | 1.48 | 874 894 1094 |
| 915.4 | 1.31 | 1.26 | 1.67 | 1047 1027 1184 |
| 930.4 | 1.57 | 1.48 | 1.83 | 1165 1131 1259 |
| 945.4 | 1.77 | 1.66 | 1.97 | 1256 1217 1326 |
| 960.4 | 1.93 | 1.81 | 2.09 | 1333 1292 1388 |
| 975.4 | 2.06 | 1.94 | 2.19 | 1400 1360 1445 |
| 990.4 | 2.18 | 2.06 | 2.29 | 1461 1422 1499 |
| 1005.4 | 2.28 | 2.17 | 2.38 | 1517 1480 1550 |
| 1020.4 | 2.36 | 2.26 | 2.46 | 1569 1534 1599 |
| 1035.4 | 2.44 | 2.34 | 2.53 | 1618 1585 1647 |
| 1050.4 | 2.51 | 2.42 | 2.60 | 1665 1635 1693 |
| 1065.4 | 2.58 | 2.49 | 2.66 | 1710 1682 1737 |
| 1080.4 | 2.63 | 2.56 | 2.72 | 1753 1728 1781 |
| 1095.4 | 2.69 | 2.62 | 2.77 | 1795 1772 1823 |

Where some of the whole tensor's principal values are negative and others positive the crystal is hyperbolic, and guides light on cones. These are the ranges over which the number of negative values stays the same, leaving out those narrower than 3 cm⁻¹:

| From (cm⁻¹) | To (cm⁻¹) | Signs |
| --- | --- | --- |
| 165 | 170 | one principal value negative |
| 270 | 277 | one principal value negative |
| 303 | 308 | one principal value negative |
| 318 | 324 | one principal value negative |
| 365 | 368 | one principal value negative |
| 372 | 385 | one principal value negative |
| 396 | 401 | one principal value negative |
| 415 | 428 | one principal value negative |
| 451 | 464 | one principal value negative |
| 471 | 482 | one principal value negative |
| 522 | 526 | one principal value negative |
| 526 | 530 | two negative |
| 554 | 592 | one principal value negative |
| 592 | 597 | two negative |
| 597 | 604 | one principal value negative |
| 609 | 645 | one principal value negative |
| 645 | 700 | two negative |
| 700 | 708 | one principal value negative |
| 708 | 742 | two negative |
| 743 | 762 | one principal value negative |
| 762 | 772 | two negative |
| 774 | 799 | two negative |
| 799 | 840 | one principal value negative |
| 846 | 855 | one principal value negative |
| 855 | 863 | two negative |
| 863 | 888 | one principal value negative |

A flat face binds a surface polariton near where ε rises through −1, and a small sphere resonates where it rises through −2. Taking each axis as if it were isotropic, and leaving out crossings that lie within 1 cm⁻¹ of a mode with strength along that axis:

| Axis | ε = −1 (cm⁻¹) | ε = −2 (cm⁻¹) |
| --- | --- | --- |
| x | 274, 305, 321, 367, 377, 481, 586, 597, 652, 739, 790, 848, 871 | 274, 305, 321, 367, 376, 480, 584, 596, 651, 735, 786, 848, 866 |
| y | 168, 320, 354, 367, 375, 398, 426, 457, 530, 555, 597, 674, 730, 813, 864 | 167, 319, 353, 366, 375, 397, 425, 457, 529, 555, 596, 671, 727, 801, 860 |
| z | 141, 167, 223, 273, 305, 375, 419, 456, 529, 555, 600, 643, 704, 726, 768, 784, 851, 857 | 167, 223, 272, 305, 375, 419, 455, 529, 555, 599, 642, 700, 716, 767, 779, 850 |

With a break of under 0.5 cm⁻¹ taken as none, the widest band in which ε is under −1 is 553.6–586.3 cm⁻¹ along x, 773.4–812.7 cm⁻¹ along y and 644.9–704.3 cm⁻¹ along z. Such a band can end within 1 cm⁻¹ of a mode, and so at a crossing that the table leaves out.

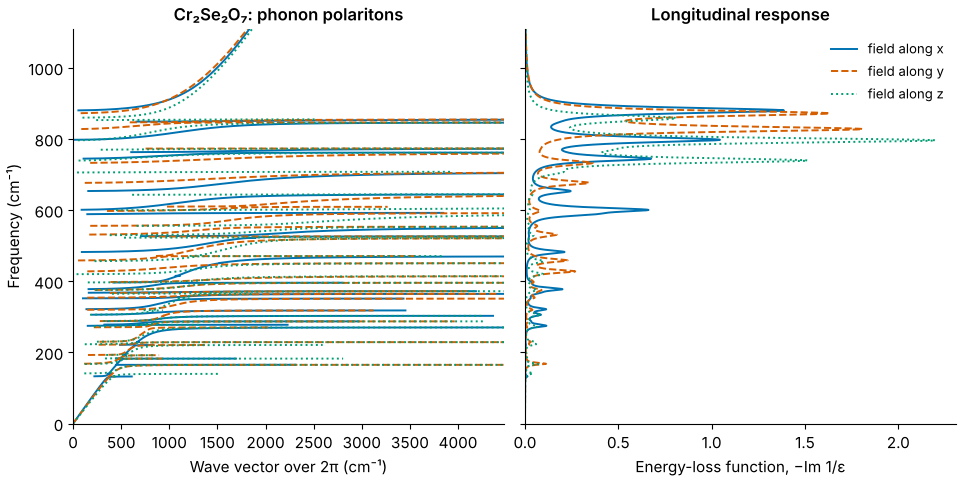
Left: the dispersion of light in polymorph S1 of Cr2Se2O7, without damping, for a field along each Cartesian axis. No wave travels where a curve is missing. Right: the energy-loss function with the assumed widths, which peaks at the longitudinal frequencies.

The widest ranges over which it is hyperbolic without a break, on a grid with steps of 0.18 cm⁻¹, are 609–840, 554–604 and 846–888 cm⁻¹.
